# Thermal expansion and heat capacity: Sr5Ge2Cl2, polymorph S1

The nominal charges in Sr5Ge2Cl2 are Sr +2, Ge -4 and Cl -1.

The phonons here are calculated in the learned interatomic potential that was used for the structure search.

A harmonic crystal doesn't expand. A real one does because its frequencies change with strain, so that straining it can lower the phonons' free energy at the cost of some elastic energy. Two routes are taken. The first expands to first order about the static structure, which gives every direction. The second finds the least of the free energy over several volumes, which also gives the bulk modulus against temperature, but it keeps the static shape of the cell at each volume. Neither includes the change of frequency that the phonons' own amplitudes bring.

## Polymorph S1

The structure (P2_1/c, 36 atoms) was taken from DFT and relaxed again in the learned potential, since phonons need a structure at rest in the forces that are used. Its volume went from 30.955 to 30.750 Å³ per atom, a change of −0.7%, and the furthest that an atom moved within the cell was 0.048 Å. The conventional cell is then a = 7.523, b = 9.059 and c = 16.242 Å, with α = 90.0°, β = 90.0° and γ = 90.0°.

The force constants come from moving each of the 36 atoms of the primitive cell by ±0.02 Å along three axes, in a supercell of 1440 atoms whose shortest repeat is 37.6 Å. On a mesh of 10×8×4 wave vectors, which avoids Γ, the frequencies reach 6.00 THz and average 3.40 THz. The lowest is 0.23 THz, so none is imaginary.

The mesh's modes are spread as follows, per atom of the crystal. Each mode is divided among the elements by their shares of its kinetic energy.

| Frequency (THz) | All | Cl | Ge | Sr |
| --- | --- | --- | --- | --- |
| 0.20 to 0.40 | 0.0021 | 0.0002 | 0.0005 | 0.0014 |
| 0.40 to 0.60 | 0.0056 | 0.0006 | 0.0011 | 0.0039 |
| 0.60 to 0.80 | 0.0300 | 0.0014 | 0.0048 | 0.0239 |
| 0.80 to 1.00 | 0.0502 | 0.0021 | 0.0075 | 0.0406 |
| 1.00 to 1.20 | 0.0372 | 0.0020 | 0.0053 | 0.0298 |
| 1.20 to 1.40 | 0.0351 | 0.0026 | 0.0045 | 0.0280 |
| 1.40 to 1.60 | 0.0849 | 0.0057 | 0.0087 | 0.0704 |
| 1.60 to 1.80 | 0.0946 | 0.0061 | 0.0108 | 0.0777 |
| 1.80 to 2.00 | 0.0833 | 0.0070 | 0.0126 | 0.0638 |
| 2.00 to 2.20 | 0.1170 | 0.0132 | 0.0151 | 0.0888 |
| 2.20 to 2.40 | 0.1448 | 0.0150 | 0.0188 | 0.1110 |
| 2.40 to 2.60 | 0.1639 | 0.0219 | 0.0239 | 0.1181 |
| 2.60 to 2.80 | 0.1668 | 0.0345 | 0.0294 | 0.1029 |
| 2.80 to 3.00 | 0.1747 | 0.0274 | 0.0422 | 0.1051 |
| 3.00 to 3.20 | 0.1576 | 0.0221 | 0.0395 | 0.0960 |
| 3.20 to 3.40 | 0.1731 | 0.0331 | 0.0444 | 0.0955 |
| 3.40 to 3.60 | 0.1490 | 0.0246 | 0.0439 | 0.0804 |
| 3.60 to 3.80 | 0.1634 | 0.0361 | 0.0385 | 0.0887 |
| 3.80 to 4.00 | 0.1196 | 0.0188 | 0.0370 | 0.0638 |
| 4.00 to 4.20 | 0.1604 | 0.0371 | 0.0508 | 0.0725 |
| 4.20 to 4.40 | 0.1101 | 0.0288 | 0.0338 | 0.0475 |
| 4.40 to 4.60 | 0.1587 | 0.0566 | 0.0552 | 0.0469 |
| 4.60 to 4.80 | 0.1845 | 0.0514 | 0.0635 | 0.0697 |
| 4.80 to 5.00 | 0.1271 | 0.0462 | 0.0333 | 0.0476 |
| 5.00 to 5.20 | 0.0936 | 0.0324 | 0.0194 | 0.0418 |
| 5.20 to 5.40 | 0.0583 | 0.0237 | 0.0106 | 0.0240 |
| 5.40 to 5.60 | 0.0497 | 0.0300 | 0.0066 | 0.0130 |
| 5.60 to 5.80 | 0.0938 | 0.0784 | 0.0041 | 0.0112 |
| 5.80 to 6.00 | 0.0111 | 0.0075 | 0.0010 | 0.0026 |

### Heat capacity and entropy

With x = hν/kT, a mode adds k·x²eˣ/(eˣ − 1)² to the heat capacity, k[x/(eˣ − 1) − ln(1 − e⁻ˣ)] to the entropy, and hν/2 + kT ln(1 − e⁻ˣ) to the free energy. These are averaged over the mesh, and given per atom. The mean square frequency is 13.11 THz², which corresponds to a Debye temperature of (h/k)·√(5⟨ν²⟩/3) = 224 K.

| T (K) | Free energy (meV) | Energy (meV) | Entropy (k) | Cv (k) | Cv (J/(g K)) |
| --- | --- | --- | --- | --- | --- |
| 0 | 21.09 | 21.09 | 0.0000 | 0.0000 | 0.0000 |
| 30 | 20.89 | 21.61 | 0.2777 | 0.6362 | 0.0728 |
| 40 | 20.55 | 22.33 | 0.5161 | 1.0387 | 0.1188 |
| 50 | 19.99 | 23.39 | 0.7879 | 1.4008 | 0.1602 |
| 75 | 17.53 | 27.15 | 1.4879 | 2.0334 | 0.2326 |
| 100 | 13.63 | 31.94 | 2.1253 | 2.3797 | 0.2722 |
| 125 | 8.44 | 37.30 | 2.6793 | 2.5756 | 0.2946 |
| 150 | 2.14 | 42.98 | 3.1602 | 2.6939 | 0.3081 |
| 200 | −13.26 | 54.90 | 3.9549 | 2.8209 | 0.3226 |
| 250 | −31.72 | 67.20 | 4.5918 | 2.8832 | 0.3298 |
| 300 | −52.68 | 79.71 | 5.1208 | 2.9181 | 0.3338 |
| 350 | −75.74 | 92.33 | 5.5724 | 2.9394 | 0.3362 |
| 400 | −100.61 | 105.03 | 5.9659 | 2.9534 | 0.3378 |
| 450 | −127.08 | 117.77 | 6.3143 | 2.9631 | 0.3389 |
| 500 | −154.97 | 130.56 | 6.6269 | 2.9701 | 0.3397 |
| 600 | −214.49 | 156.19 | 7.1693 | 2.9792 | 0.3407 |
| 700 | −278.30 | 181.89 | 7.6290 | 2.9847 | 0.3414 |
| 800 | −345.80 | 207.63 | 8.0278 | 2.9882 | 0.3418 |
| 900 | −416.52 | 233.39 | 8.3799 | 2.9907 | 0.3421 |
| 1000 | −490.12 | 259.17 | 8.6951 | 2.9925 | 0.3423 |

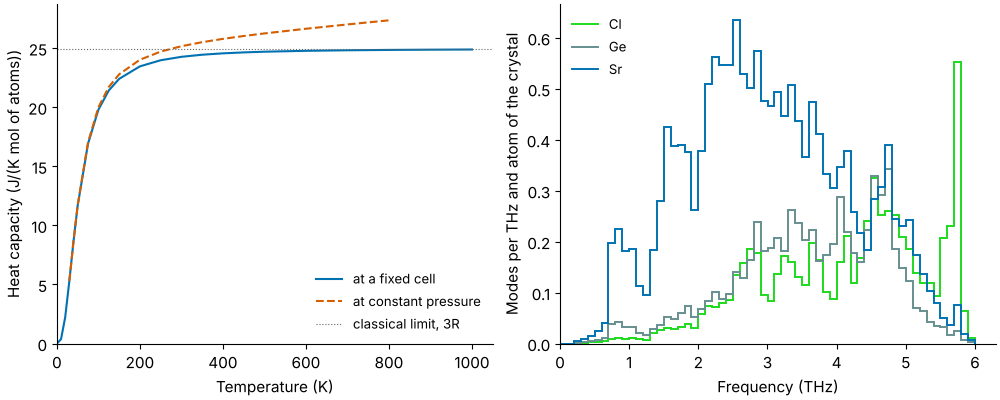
The lattice's heat capacity in S1 (left), and the density of the phonons from which it comes, divided among the elements by their shares of each mode's kinetic energy (right). The curve at constant pressure ends before the strain from warming passes 1.7% in the mean or 3% in one direction.

### Stiffness

The cell was strained by ±0.6% in each of the six Voigt directions, with shears as engineering strains, and its atoms were relaxed each time. x, y and z are the Cartesian axes in which the conventional cell's unit vectors are a = (1.000, 0.000, 0.024), b = (0.000, 1.000, 0.000), c = (−0.024, 0.000, 1.000). Stresses are in GPa, and positive in tension.

| Strain | xx | yy | zz | yz | xz | xy | Energy (meV/atom) | Largest shift (Å) |
| --- | --- | --- | --- | --- | --- | --- | --- | --- |
| +xx | 0.227 | 0.085 | 0.165 | 0.000 | −0.002 | 0.000 | 0.133 | 0.010 |
| −xx | −0.234 | −0.087 | −0.171 | 0.000 | 0.002 | 0.000 | 0.133 | 0.010 |
| +yy | 0.089 | 0.499 | 0.114 | 0.000 | −0.001 | 0.000 | 0.290 | 0.005 |
| −yy | −0.085 | −0.531 | −0.123 | 0.000 | 0.001 | 0.000 | 0.304 | 0.005 |
| +zz | 0.163 | 0.117 | 0.381 | 0.000 | −0.002 | 0.000 | 0.220 | 0.014 |
| −zz | −0.172 | −0.121 | −0.393 | 0.000 | 0.001 | 0.000 | 0.227 | 0.014 |
| +yz | −0.002 | −0.003 | −0.001 | 0.153 | 0.000 | 0.000 | 0.088 | 0.015 |
| −yz | −0.002 | −0.003 | −0.001 | −0.153 | 0.000 | 0.000 | 0.088 | 0.015 |
| +xz | −0.003 | −0.002 | −0.006 | 0.000 | 0.074 | 0.000 | 0.043 | 0.013 |
| −xz | −0.002 | −0.001 | 0.000 | 0.000 | −0.074 | 0.000 | 0.043 | 0.013 |
| +xy | 0.003 | −0.001 | −0.004 | 0.000 | 0.000 | 0.142 | 0.082 | 0.005 |
| −xy | 0.003 | −0.001 | −0.004 | 0.000 | 0.000 | −0.142 | 0.082 | 0.005 |

Each column of the stiffness is the difference between two such stresses over 0.012. So C₁₁ = (0.227 − (−0.234))/0.012 = 38.4 GPa. Making the matrix symmetric and giving it the relaxed structure's symmetry changes no entry by more than 0.3 GPa.

| C (GPa) | xx | yy | zz | yz | xz | xy |
| --- | --- | --- | --- | --- | --- | --- |
| xx | 38.4 | 14.5 | 28.0 | 0.0 | −0.3 | 0.0 |
| yy | 14.5 | 85.8 | 19.8 | 0.0 | −0.1 | 0.0 |
| zz | 28.0 | 19.8 | 64.6 | 0.0 | −0.3 | 0.0 |
| yz | 0.0 | 0.0 | 0.0 | 25.6 | 0.0 | 0.0 |
| xz | −0.3 | −0.1 | −0.3 | 0.0 | 12.3 | 0.0 |
| xy | 0.0 | 0.0 | 0.0 | 0.0 | 0.0 | 23.7 |

Its least eigenvalue is 12.3 GPa, so it resists every strain. Its inverse is the compliance S, and one over the sum of S's upper left nine entries is the static bulk modulus under even pressure, 31.4 GPa.

### Grüneisen parameters

The force constants were calculated again in each of the twelve strained cells. A mode with eigenvector e and angular frequency ω then has γᵢ = −⟨e|∂D/∂εᵢ|e⟩/(2ω²) = −∂ln ω/∂εᵢ, where D is the dynamical matrix, and its volume parameter is the mean of γ along x, y and z. The optical modes at Γ are these. Each tensor is given the relaxed structure's symmetry, since a supercell can have less. Modes within 0.005 THz share their mean. No separate long-range electric term is added to the phonons, so the splitting of longitudinal from transverse optical modes is missing at Γ and rough near it.

| Mode | THz | Mostly | γ xx | γ yy | γ zz | γ volume |
| --- | --- | --- | --- | --- | --- | --- |
| 4 | 0.80 | Sr 93% | 1.13 | 2.00 | 15.37 | 6.17 |
| 5 | 0.85 | Sr 93% | 0.04 | 2.50 | 12.71 | 5.08 |
| 6 | 0.97 | Sr 59% | 0.53 | −0.70 | 1.66 | 0.50 |
| 7 | 1.31 | Sr 72% | 0.66 | 1.71 | 0.55 | 0.97 |
| 8 | 1.49 | Sr 85% | 0.87 | 2.42 | 2.99 | 2.09 |
| 9 | 1.66 | Sr 90% | 2.89 | 3.77 | 2.96 | 3.21 |
| 10 | 1.68 | Sr 91% | 2.03 | 3.32 | 2.43 | 2.59 |
| 11 | 1.70 | Sr 95% | 1.92 | 3.69 | 3.28 | 2.97 |
| 12 | 1.70 | Sr 87% | 1.92 | 3.69 | 3.28 | 2.97 |
| 13 | 1.76 | Sr 83% | 3.49 | 0.83 | 2.36 | 2.22 |
| 14 | 1.80 | Sr 85% | 0.85 | 1.63 | 1.67 | 1.39 |
| 15 | 1.91 | Sr 75% | 2.71 | 1.13 | 2.02 | 1.95 |
| 16 | 2.09 | Sr 96% | 1.81 | 3.85 | 3.21 | 2.96 |
| 17 | 2.11 | Sr 84% | 1.48 | 0.89 | 3.30 | 1.89 |
| 18 | 2.13 | Sr 93% | 1.52 | 1.22 | 2.27 | 1.67 |
| 19 | 2.15 | Cl 49% | 1.44 | 0.76 | 4.59 | 2.26 |
| 20 | 2.16 | Sr 80% | 0.58 | 1.24 | 2.02 | 1.28 |
| 21 | 2.24 | Sr 67% | 0.59 | 1.31 | 1.71 | 1.20 |
| 22 | 2.28 | Sr 73% | 1.65 | 1.05 | 2.49 | 1.73 |
| 23 | 2.35 | Sr 73% | 1.76 | 2.74 | 0.09 | 1.53 |
| 24 | 2.39 | Sr 67% | 1.81 | 1.43 | 3.32 | 2.19 |
| 25 | 2.42 | Sr 91% | 1.00 | 3.19 | 2.76 | 2.32 |
| 26 | 2.44 | Sr 94% | 1.08 | 1.64 | 1.16 | 1.29 |
| 27 | 2.44 | Sr 56% | 1.08 | 1.64 | 1.16 | 1.29 |
| 28 | 2.46 | Sr 88% | 1.25 | 0.23 | 2.45 | 1.31 |
| 29 | 2.47 | Sr 63% | 0.88 | 2.21 | 2.10 | 1.73 |
| 30 | 2.47 | Sr 70% | 0.88 | 2.21 | 2.10 | 1.73 |
| 31 | 2.53 | Sr 86% | 1.66 | 1.26 | 1.75 | 1.56 |
| 32 | 2.54 | Sr 71% | 1.66 | 1.26 | 1.75 | 1.56 |
| 33 | 2.67 | Sr 54% | 1.23 | 1.65 | 2.12 | 1.67 |
| 34 | 2.67 | Sr 57% | 1.23 | 1.65 | 2.12 | 1.67 |
| 35 | 2.69 | Sr 56% | 0.85 | 2.14 | 0.77 | 1.25 |
| 36 | 2.76 | Sr 82% | 1.34 | 3.46 | 0.80 | 1.87 |
| 37 | 2.79 | Ge 74% | 1.15 | 1.96 | 1.40 | 1.51 |
| 38 | 2.80 | Sr 75% | 0.81 | 1.20 | 0.73 | 0.91 |
| 39 | 2.81 | Sr 72% | 0.81 | 1.20 | 0.73 | 0.91 |
| 40 | 2.86 | Sr 71% | 1.63 | 0.73 | 2.67 | 1.68 |
| 41 | 2.90 | Cl 79% | 1.68 | −0.01 | 5.83 | 2.50 |
| 42 | 2.93 | Sr 70% | 2.59 | 0.65 | 4.17 | 2.47 |
| 43 | 3.01 | Cl 53% | 1.63 | 1.66 | 3.49 | 2.26 |
| 44 | 3.01 | Ge 69% | 1.63 | 1.66 | 3.49 | 2.26 |
| 45 | 3.02 | Cl 70% | 1.63 | 1.66 | 3.49 | 2.26 |
| 46 | 3.08 | Sr 82% | 2.13 | 3.31 | 0.59 | 2.01 |
| 47 | 3.13 | Sr 82% | 0.75 | 1.48 | 0.52 | 0.92 |
| 48 | 3.17 | Sr 87% | 0.53 | 1.51 | 0.77 | 0.93 |
| 49 | 3.20 | Sr 71% | 0.60 | 1.40 | 1.05 | 1.02 |
| 50 | 3.23 | Sr 84% | 1.33 | 1.63 | 1.27 | 1.41 |
| 51 | 3.25 | Sr 74% | 1.22 | 1.92 | 1.56 | 1.57 |
| 52 | 3.25 | Cl 70% | 2.70 | 2.40 | 4.12 | 3.07 |
| 53 | 3.28 | Sr 63% | 0.49 | 1.25 | 0.55 | 0.76 |
| 54 | 3.33 | Sr 67% | 1.62 | 1.84 | 1.76 | 1.74 |
| 55 | 3.33 | Sr 61% | 1.62 | 1.84 | 1.76 | 1.74 |
| 56 | 3.47 | Sr 87% | 1.00 | 0.94 | 0.76 | 0.90 |
| 57 | 3.55 | Sr 56% | 1.01 | 1.20 | 1.68 | 1.30 |
| 58 | 3.59 | Sr 56% | 1.64 | 2.66 | 2.03 | 2.11 |
| 59 | 3.62 | Ge 63% | 1.28 | 1.49 | 2.19 | 1.66 |
| 60 | 3.63 | Sr 80% | 1.12 | 1.89 | 1.40 | 1.47 |
| 61 | 3.65 | Ge 61% | 1.21 | 1.49 | 1.87 | 1.52 |
| 62 | 3.73 | Sr 70% | 0.54 | 3.96 | 1.15 | 1.88 |
| 63 | 3.78 | Cl 68% | 1.28 | 0.89 | 2.75 | 1.64 |
| 64 | 3.80 | Sr 65% | 1.58 | 0.71 | 2.56 | 1.62 |
| 65 | 3.81 | Cl 85% | 1.61 | 0.92 | 3.62 | 2.05 |
| 66 | 3.83 | Ge 63% | 0.94 | 1.43 | 2.78 | 1.72 |
| 67 | 3.88 | Sr 68% | 0.47 | 1.16 | 1.02 | 0.88 |
| 68 | 3.93 | Sr 60% | 0.85 | 2.17 | 0.98 | 1.34 |
| 69 | 3.93 | Ge 59% | 0.85 | 2.17 | 0.98 | 1.34 |
| 70 | 3.97 | Cl 48% | 1.15 | 3.32 | 1.87 | 2.11 |
| 71 | 3.98 | Sr 61% | 0.88 | 3.04 | 1.33 | 1.75 |
| 72 | 4.04 | Sr 68% | 1.48 | 0.94 | 0.22 | 0.88 |
| 73 | 4.06 | Sr 90% | 1.08 | 1.65 | 1.20 | 1.31 |
| 74 | 4.09 | Ge 47% | 1.08 | 1.68 | 2.37 | 1.71 |
| 75 | 4.12 | Cl 76% | 1.41 | 3.39 | 2.83 | 2.54 |
| 76 | 4.14 | Ge 64% | 1.23 | 1.27 | 1.49 | 1.33 |
| 77 | 4.15 | Ge 80% | 1.22 | 0.83 | 1.86 | 1.30 |
| 78 | 4.17 | Sr 75% | 0.98 | 1.96 | 1.36 | 1.44 |
| 79 | 4.22 | Sr 41% | 0.82 | 3.15 | 2.24 | 2.07 |
| 80 | 4.38 | Cl 46% | 1.54 | 2.18 | 1.62 | 1.78 |
| 81 | 4.42 | Cl 45% | 1.36 | 2.27 | 2.12 | 1.92 |
| 82 | 4.45 | Ge 56% | 0.92 | 3.45 | 1.01 | 1.79 |
| 83 | 4.48 | Sr 38% | 1.20 | 2.38 | 1.66 | 1.75 |
| 84 | 4.51 | Cl 92% | 1.77 | 2.16 | 3.22 | 2.39 |
| 85 | 4.53 | Cl 41% | 1.36 | 2.34 | 2.46 | 2.05 |
| 86 | 4.55 | Ge 61% | 1.04 | 2.14 | 1.86 | 1.68 |
| 87 | 4.60 | Cl 50% | 1.60 | 0.37 | 3.86 | 1.94 |
| 88 | 4.66 | Sr 39% | 1.58 | 1.80 | 2.55 | 1.98 |
| 89 | 4.66 | Sr 54% | 1.68 | 1.73 | 1.65 | 1.69 |
| 90 | 4.72 | Sr 69% | 1.57 | 1.44 | 1.85 | 1.62 |
| 91 | 4.75 | Sr 57% | 0.71 | 3.00 | 0.78 | 1.49 |
| 92 | 4.80 | Ge 64% | 1.42 | 1.35 | 2.45 | 1.74 |
| 93 | 4.80 | Ge 41% | 1.42 | 1.35 | 2.45 | 1.74 |
| 94 | 4.84 | Cl 65% | 0.82 | 2.10 | 2.11 | 1.68 |
| 95 | 4.87 | Cl 45% | 1.29 | 1.55 | 2.65 | 1.83 |
| 96 | 4.89 | Ge 49% | 1.52 | 1.36 | 1.88 | 1.59 |
| 97 | 4.89 | Sr 70% | 1.52 | 1.36 | 1.88 | 1.59 |
| 98 | 5.02 | Cl 40% | 1.34 | 1.62 | 2.27 | 1.74 |
| 99 | 5.05 | Cl 46% | 1.41 | 2.18 | 2.20 | 1.93 |
| 100 | 5.06 | Cl 50% | 1.41 | 2.18 | 2.20 | 1.93 |
| 101 | 5.12 | Cl 71% | 1.17 | 3.40 | 2.10 | 2.22 |
| 102 | 5.14 | Sr 67% | 1.50 | 2.45 | 1.44 | 1.80 |
| 103 | 5.18 | Sr 70% | 1.06 | 2.80 | 0.80 | 1.55 |
| 104 | 5.54 | Cl 93% | 0.77 | 2.69 | 1.83 | 1.76 |
| 105 | 5.67 | Cl 80% | 0.86 | 2.28 | 1.72 | 1.62 |
| 106 | 5.77 | Cl 92% | 0.65 | 2.82 | 1.81 | 1.76 |
| 107 | 5.78 | Cl 91% | 0.65 | 2.82 | 1.81 | 1.76 |
| 108 | 5.98 | Cl 57% | 1.39 | 1.45 | 1.97 | 1.61 |

Over the whole mesh, with the branches numbered by frequency at each wave vector:

| Branch | Range (THz) | Mean γ | Its standard deviation | Heat capacity at 300 K (k) | Mostly |
| --- | --- | --- | --- | --- | --- |
| 1 | 0.23 to 1.03 | 5.17 | 2.18 | 0.999 | Sr 80% |
| 2 | 0.31 to 1.12 | 3.92 | 1.25 | 0.999 | Sr 79% |
| 3 | 0.49 to 1.17 | 3.68 | 1.34 | 0.998 | Sr 80% |
| 4 | 0.79 to 1.26 | 3.14 | 1.05 | 0.998 | Sr 82% |
| 5 | 0.87 to 1.47 | 2.42 | 0.89 | 0.997 | Sr 83% |
| 6 | 0.99 to 1.53 | 2.02 | 0.55 | 0.996 | Sr 77% |
| 7 | 1.05 to 1.58 | 2.15 | 0.42 | 0.996 | Sr 80% |
| 8 | 1.40 to 1.62 | 2.24 | 0.45 | 0.995 | Sr 84% |
| 9 | 1.50 to 1.71 | 2.15 | 0.44 | 0.995 | Sr 86% |
| 10 | 1.54 to 1.75 | 2.09 | 0.42 | 0.994 | Sr 83% |
| 11 | 1.60 to 1.79 | 1.98 | 0.38 | 0.994 | Sr 83% |
| 12 | 1.68 to 1.83 | 1.90 | 0.30 | 0.993 | Sr 80% |
| 13 | 1.76 to 1.89 | 1.91 | 0.24 | 0.993 | Sr 79% |
| 14 | 1.79 to 1.98 | 1.80 | 0.24 | 0.993 | Sr 78% |
| 15 | 1.86 to 2.08 | 1.86 | 0.20 | 0.992 | Sr 75% |
| 16 | 1.90 to 2.13 | 1.87 | 0.21 | 0.991 | Sr 73% |
| 17 | 1.98 to 2.15 | 1.85 | 0.23 | 0.991 | Sr 75% |
| 18 | 2.04 to 2.22 | 1.84 | 0.19 | 0.991 | Sr 77% |
| 19 | 2.07 to 2.24 | 1.70 | 0.18 | 0.990 | Sr 77% |
| 20 | 2.14 to 2.26 | 1.78 | 0.18 | 0.990 | Sr 77% |
| 21 | 2.18 to 2.28 | 1.75 | 0.18 | 0.989 | Sr 77% |
| 22 | 2.22 to 2.32 | 1.77 | 0.15 | 0.989 | Sr 78% |
| 23 | 2.26 to 2.37 | 1.84 | 0.17 | 0.989 | Sr 78% |
| 24 | 2.29 to 2.39 | 1.80 | 0.24 | 0.988 | Sr 76% |
| 25 | 2.35 to 2.43 | 1.80 | 0.26 | 0.988 | Sr 74% |
| 26 | 2.38 to 2.50 | 1.79 | 0.26 | 0.987 | Sr 75% |
| 27 | 2.43 to 2.53 | 1.74 | 0.27 | 0.987 | Sr 73% |
| 28 | 2.46 to 2.57 | 1.70 | 0.18 | 0.987 | Sr 74% |
| 29 | 2.47 to 2.59 | 1.67 | 0.25 | 0.986 | Sr 73% |
| 30 | 2.49 to 2.63 | 1.76 | 0.29 | 0.986 | Sr 68% |
| 31 | 2.54 to 2.65 | 1.69 | 0.33 | 0.986 | Sr 69% |
| 32 | 2.56 to 2.68 | 1.78 | 0.32 | 0.985 | Sr 67% |
| 33 | 2.61 to 2.71 | 1.81 | 0.30 | 0.985 | Sr 61% |
| 34 | 2.64 to 2.74 | 1.89 | 0.33 | 0.985 | Sr 59% |
| 35 | 2.70 to 2.77 | 1.91 | 0.29 | 0.984 | Sr 57% |
| 36 | 2.72 to 2.81 | 1.80 | 0.23 | 0.984 | Sr 62% |
| 37 | 2.75 to 2.82 | 1.82 | 0.25 | 0.983 | Sr 59% |
| 38 | 2.77 to 2.85 | 1.77 | 0.26 | 0.983 | Sr 57% |
| 39 | 2.81 to 2.89 | 1.65 | 0.28 | 0.983 | Sr 57% |
| 40 | 2.84 to 2.92 | 1.62 | 0.28 | 0.982 | Sr 57% |
| 41 | 2.88 to 2.94 | 1.57 | 0.29 | 0.982 | Sr 61% |
| 42 | 2.90 to 2.99 | 1.50 | 0.35 | 0.982 | Sr 64% |
| 43 | 2.94 to 3.05 | 1.51 | 0.30 | 0.981 | Sr 66% |
| 44 | 2.98 to 3.11 | 1.51 | 0.25 | 0.981 | Sr 60% |
| 45 | 3.03 to 3.14 | 1.42 | 0.30 | 0.980 | Sr 61% |
| 46 | 3.05 to 3.16 | 1.41 | 0.30 | 0.980 | Sr 62% |
| 47 | 3.07 to 3.19 | 1.49 | 0.30 | 0.979 | Sr 58% |
| 48 | 3.09 to 3.20 | 1.33 | 0.19 | 0.979 | Sr 61% |
| 49 | 3.15 to 3.26 | 1.35 | 0.27 | 0.978 | Sr 57% |
| 50 | 3.18 to 3.29 | 1.59 | 0.34 | 0.978 | Sr 53% |
| 51 | 3.22 to 3.34 | 1.59 | 0.34 | 0.977 | Sr 57% |
| 52 | 3.24 to 3.36 | 1.58 | 0.33 | 0.977 | Sr 55% |
| 53 | 3.27 to 3.38 | 1.47 | 0.32 | 0.977 | Sr 54% |
| 54 | 3.29 to 3.41 | 1.46 | 0.29 | 0.976 | Sr 57% |
| 55 | 3.32 to 3.45 | 1.58 | 0.29 | 0.976 | Sr 56% |
| 56 | 3.34 to 3.51 | 1.41 | 0.21 | 0.975 | Sr 59% |
| 57 | 3.37 to 3.54 | 1.50 | 0.17 | 0.975 | Sr 56% |
| 58 | 3.38 to 3.57 | 1.52 | 0.16 | 0.974 | Sr 57% |
| 59 | 3.40 to 3.64 | 1.61 | 0.14 | 0.973 | Sr 51% |
| 60 | 3.44 to 3.68 | 1.62 | 0.14 | 0.973 | Sr 51% |
| 61 | 3.46 to 3.73 | 1.62 | 0.20 | 0.972 | Sr 51% |
| 62 | 3.48 to 3.77 | 1.61 | 0.22 | 0.972 | Sr 53% |
| 63 | 3.51 to 3.81 | 1.65 | 0.21 | 0.972 | Sr 51% |
| 64 | 3.53 to 3.89 | 1.69 | 0.21 | 0.971 | Sr 48% |
| 65 | 3.63 to 3.92 | 1.52 | 0.16 | 0.970 | Sr 55% |
| 66 | 3.65 to 3.93 | 1.47 | 0.19 | 0.970 | Sr 55% |
| 67 | 3.67 to 3.94 | 1.48 | 0.18 | 0.970 | Sr 56% |
| 68 | 3.67 to 3.96 | 1.51 | 0.14 | 0.969 | Sr 57% |
| 69 | 3.75 to 3.99 | 1.47 | 0.14 | 0.968 | Sr 57% |
| 70 | 3.79 to 4.02 | 1.48 | 0.14 | 0.967 | Sr 56% |
| 71 | 3.97 to 4.08 | 1.50 | 0.17 | 0.966 | Sr 44% |
| 72 | 3.98 to 4.11 | 1.56 | 0.14 | 0.966 | Sr 42% |
| 73 | 4.03 to 4.13 | 1.65 | 0.18 | 0.965 | Sr 42% |
| 74 | 4.06 to 4.16 | 1.68 | 0.22 | 0.965 | Sr 46% |
| 75 | 4.09 to 4.19 | 1.67 | 0.20 | 0.964 | Sr 48% |
| 76 | 4.13 to 4.21 | 1.64 | 0.19 | 0.964 | Sr 50% |
| 77 | 4.18 to 4.33 | 1.62 | 0.18 | 0.962 | Sr 48% |
| 78 | 4.20 to 4.35 | 1.64 | 0.15 | 0.962 | Sr 44% |
| 79 | 4.22 to 4.38 | 1.72 | 0.15 | 0.961 | Sr 41% |
| 80 | 4.26 to 4.41 | 1.77 | 0.12 | 0.960 | Sr 38% |
| 81 | 4.37 to 4.47 | 1.87 | 0.12 | 0.959 | Cl 37% |
| 82 | 4.43 to 4.51 | 1.94 | 0.13 | 0.958 | Cl 39% |
| 83 | 4.45 to 4.54 | 1.97 | 0.21 | 0.958 | Cl 41% |
| 84 | 4.49 to 4.55 | 1.94 | 0.19 | 0.957 | Cl 35% |
| 85 | 4.53 to 4.61 | 1.91 | 0.18 | 0.957 | Cl 37% |
| 86 | 4.56 to 4.64 | 1.82 | 0.14 | 0.956 | Ge 39% |
| 87 | 4.58 to 4.68 | 1.82 | 0.10 | 0.956 | Sr 35% |
| 88 | 4.60 to 4.70 | 1.77 | 0.13 | 0.955 | Ge 37% |
| 89 | 4.63 to 4.74 | 1.79 | 0.14 | 0.954 | Sr 40% |
| 90 | 4.68 to 4.75 | 1.80 | 0.13 | 0.954 | Sr 39% |
| 91 | 4.69 to 4.77 | 1.79 | 0.15 | 0.953 | Sr 39% |
| 92 | 4.70 to 4.81 | 1.85 | 0.15 | 0.953 | Sr 37% |
| 93 | 4.77 to 4.90 | 1.83 | 0.12 | 0.952 | Sr 38% |
| 94 | 4.79 to 4.91 | 1.88 | 0.13 | 0.951 | Sr 38% |
| 95 | 4.81 to 4.93 | 1.80 | 0.12 | 0.951 | Sr 35% |
| 96 | 4.82 to 4.95 | 1.81 | 0.12 | 0.950 | Cl 37% |
| 97 | 4.92 to 5.08 | 1.73 | 0.15 | 0.949 | Sr 44% |
| 98 | 4.96 to 5.15 | 1.71 | 0.14 | 0.948 | Sr 42% |
| 99 | 5.01 to 5.23 | 1.69 | 0.17 | 0.946 | Sr 44% |
| 100 | 5.05 to 5.29 | 1.63 | 0.18 | 0.945 | Sr 43% |
| 101 | 5.08 to 5.48 | 1.77 | 0.13 | 0.943 | Sr 44% |
| 102 | 5.14 to 5.53 | 1.70 | 0.20 | 0.942 | Sr 44% |
| 103 | 5.16 to 5.58 | 1.72 | 0.16 | 0.940 | Cl 49% |
| 104 | 5.28 to 5.67 | 1.71 | 0.15 | 0.938 | Cl 59% |
| 105 | 5.56 to 5.77 | 1.75 | 0.05 | 0.934 | Cl 86% |
| 106 | 5.57 to 5.78 | 1.74 | 0.07 | 0.934 | Cl 83% |
| 107 | 5.75 to 5.85 | 1.72 | 0.04 | 0.932 | Cl 85% |
| 108 | 5.77 to 6.00 | 1.68 | 0.07 | 0.931 | Cl 79% |

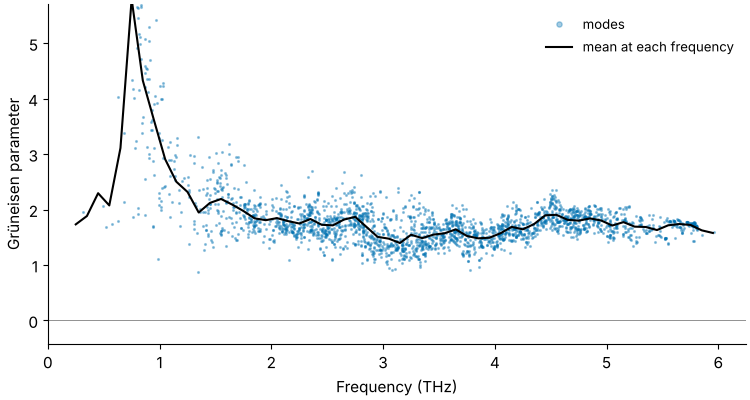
The volume Grüneisen parameters of 2,500 modes of S1 picked at random from the mesh, of which 19 lie outside the plot. A positive one softens as the crystal swells. Modes with a negative one hold 0.0% of the heat capacity at 300 K.

### Expansion to first order

Warming at a fixed cell builds up a thermal pressure, positive in compression, whose slope with temperature is Σ c·γᵢ/V over the modes, where c is a mode's heat capacity. Letting the cell yield turns that into α = S·Σ c·γ/V. At 300 K, Cv = 2.9181 k per atom and V = 30.750 Å³ per atom, so Cv/V = 1.3102 MPa/K.

| Direction | γ, weighted by heat capacity | Thermal pressure's slope (MPa/K) | α (10⁻⁶/K) |
| --- | --- | --- | --- |
| xx | 1.346 | 1.763 | 19.25 |
| yy | 2.104 | 2.756 | 23.20 |
| zz | 1.974 | 2.586 | 24.62 |
| yz | 0.000 | 0.000 | 0.00 |
| xz | −0.015 | −0.020 | −0.26 |
| xy | 0.000 | 0.000 | 0.00 |

The first three add up to a volume coefficient of 67.1×10⁻⁶/K, and the shears are engineering strains. The tensor's principal values are 19.2, 23.2, 24.6×10⁻⁶/K. Zero-point motion alone swells the static cell by 0.53% in volume. The heat capacity at constant pressure adds T·V·α·C·α, which is 0.1080 k per atom at 300 K.

| T (K) | γ = αBV/Cv | α along a (10⁻⁶/K) | along b | along c | α volume | Volume over the static one (%) | Cp (J/(K mol of atoms)) |
| --- | --- | --- | --- | --- | --- | --- | --- |
| 30 | 1.930 | 6.12 | 7.71 | 3.71 | 17.54 | 0.551 | 5.296 |
| 40 | 1.788 | 8.75 | 10.41 | 7.36 | 26.52 | 0.573 | 8.655 |
| 50 | 1.721 | 10.97 | 12.78 | 10.68 | 34.44 | 0.604 | 11.686 |
| 75 | 1.656 | 14.60 | 17.01 | 16.49 | 48.11 | 0.709 | 17.021 |
| 100 | 1.634 | 16.47 | 19.39 | 19.68 | 55.55 | 0.839 | 19.990 |
| 125 | 1.624 | 17.50 | 20.76 | 21.48 | 59.75 | 0.984 | 21.710 |
| 150 | 1.619 | 18.11 | 21.60 | 22.57 | 62.28 | 1.137 | 22.784 |
| 200 | 1.613 | 18.76 | 22.51 | 23.73 | 65.00 | 1.456 | 24.016 |
| 250 | 1.611 | 19.07 | 22.95 | 24.31 | 66.33 | 1.784 | 24.704 |
| 300 | 1.609 | 19.24 | 23.20 | 24.63 | 67.07 | 2.118 | 25.160 |
| 350 | 1.608 | 19.35 | 23.36 | 24.82 | 67.53 | 2.455 | 25.502 |
| 400 | 1.608 | 19.42 | 23.46 | 24.95 | 67.83 | 2.793 | 25.781 |
| 450 | 1.607 | 19.47 | 23.53 | 25.04 | 68.04 | 3.133 | 26.023 |
| 500 | 1.607 | 19.50 | 23.58 | 25.10 | 68.19 | 3.473 | 26.241 |
| 600 | 1.607 | 19.55 | 23.64 | 25.19 | 68.38 | 4.156 | 26.637 |
| 700 | 1.607 | 19.57 | 23.68 | 25.24 | 68.50 | 4.841 | 27.002 |
| 800 | 1.607 | 19.59 | 23.71 | 25.27 | 68.57 | 5.526 | 27.349 |

Under 30 K the mesh is too coarse for the few modes that count. By 900 K the strain from warming has passed 1.7% in the mean or 3% in one direction, and a theory of first order gives no value.

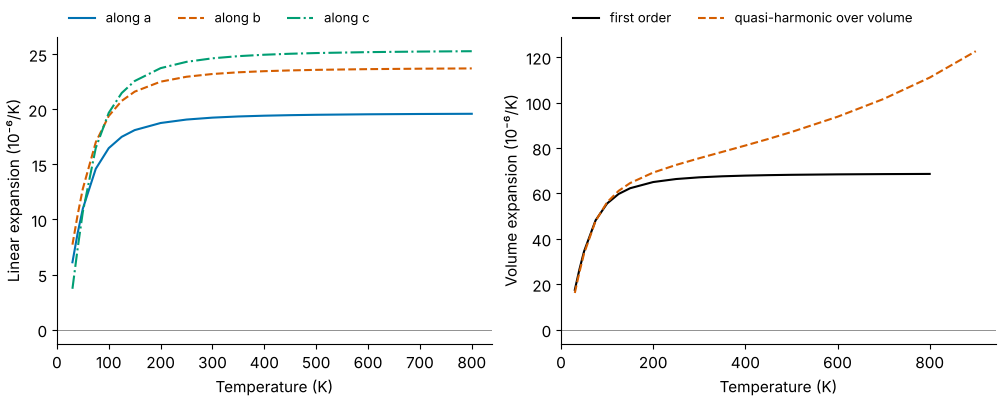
The coefficients of thermal expansion of S1, along the conventional cell's axes to first order (left) and of its volume (right). The first-order curves end before the strain from warming passes 1.7% in the mean or 3% in one direction. The quasi-harmonic curve ends where its least free energy leaves the volumes in the fit, or at 1,000 K.

### The quasi-harmonic approximation over volume

At each of these volumes the cell's shape and the atoms were relaxed in the static potential, and the phonons were calculated again. Energies are in meV per atom, the static one being measured from the static minimum.

| Change (%) | Volume (Å³/atom) | Static energy | Static pressure (GPa) | Lowest mode (THz) | Mean (THz) | Phonons' free energy at 0 K | 300 K | 600 K | 900 K | In the fit |
| --- | --- | --- | --- | --- | --- | --- | --- | --- | --- | --- |
| −3.5 | 29.673 | 3.95 | 1.222 | 0.25 | 3.596 | 22.31 | −47.91 | −205.15 | −402.56 | no |
| −2.0 | 30.135 | 1.25 | 0.665 | 0.24 | 3.508 | 21.76 | −50.06 | −209.35 | −408.84 | yes |
| −1.0 | 30.442 | 0.31 | 0.323 | 0.23 | 3.454 | 21.43 | −51.35 | −211.89 | −412.63 | yes |
| 0.0 | 30.750 | 0.00 | 0.000 | 0.23 | 3.400 | 21.09 | −52.68 | −214.49 | −416.52 | yes |
| 1.0 | 31.057 | 0.30 | −0.306 | 0.23 | 3.350 | 20.78 | −53.88 | −216.84 | −420.03 | yes |
| 2.0 | 31.365 | 1.17 | −0.599 | 0.23 | 3.303 | 20.49 | −54.98 | −219.00 | −423.26 | yes |
| 3.5 | 31.826 | 3.50 | −1.014 | 0.22 | 3.228 | 20.02 | −56.85 | −222.68 | −428.77 | yes |
| 5.0 | 32.287 | 6.98 | −1.400 | 0.21 | 3.152 | 19.56 | −58.94 | −226.80 | −434.93 | yes |
| 7.0 | 32.902 | 13.24 | −1.857 | 0.20 | 3.054 | 18.94 | −61.73 | −232.29 | −443.14 | yes |
| 9.5 | 33.671 | 23.41 | −2.368 | 0.20 | 2.936 | 18.21 | −65.04 | −238.81 | −452.90 | yes |

Modes that are imaginary or under 0.1 THz are left out of the sums, and take their entropy with them. So the fit uses the longest run of volumes round the static one in which a real lowest mode keeps a third of its frequency, the share that is left out changes by under 0.05%, the cell relaxed, and the results lie on smooth curves.

The static energy is fitted by a third-order Birch–Murnaghan curve, which gives the calculated pressures within 0.01 GPa, and the phonons' free energy by a parabola, which misses it at 300 K by at most 0.129 meV per atom. Their sum F is least at the equilibrium volume. There B = V·∂²F/∂V², α = (∂s/∂V)/B with s the entropy, and Cp = Cv + T·V·B·α².

| T (K) | Volume (Å³/atom) | B (GPa) | α volume (10⁻⁶/K) | The same to first order | Cp (J/(K mol of atoms)) |
| --- | --- | --- | --- | --- | --- |
| 0 | 30.9116 | 31.1 | 0.0 | 0.0 | 0.000 |
| 50 | 30.9320 | 30.9 | 33.5 | 34.4 | 11.794 |
| 75 | 30.9638 | 30.7 | 47.9 | 48.1 | 17.119 |
| 100 | 31.0045 | 30.4 | 56.1 | 55.5 | 20.064 |
| 125 | 31.0495 | 30.1 | 61.1 | 59.7 | 21.764 |
| 150 | 31.0991 | 29.8 | 64.5 | 62.3 | 22.822 |
| 200 | 31.2034 | 29.2 | 69.2 | 65.0 | 24.039 |
| 250 | 31.3139 | 28.5 | 72.5 | 66.3 | 24.730 |
| 300 | 31.4306 | 27.9 | 75.5 | 67.1 | 25.207 |
| 350 | 31.5517 | 27.2 | 78.3 | 67.5 | 25.587 |
| 400 | 31.6772 | 26.6 | 81.1 | 67.8 | 25.922 |
| 450 | 31.8081 | 25.9 | 84.0 | 68.0 | 26.240 |
| 500 | 31.9442 | 25.2 | 87.0 | 68.2 | 26.557 |
| 600 | 32.2342 | 23.8 | 93.7 | 68.4 | 27.227 |
| 700 | 32.5498 | 22.3 | 101.6 | 68.5 | 27.995 |
| 800 | 32.8972 | 20.8 | 111.0 | 68.6 | 28.919 |
| 900 | 33.2835 | 19.1 | 122.6 | none | 30.074 |

By 1000 K the least free energy has left the volumes in the fit, and no value is given.

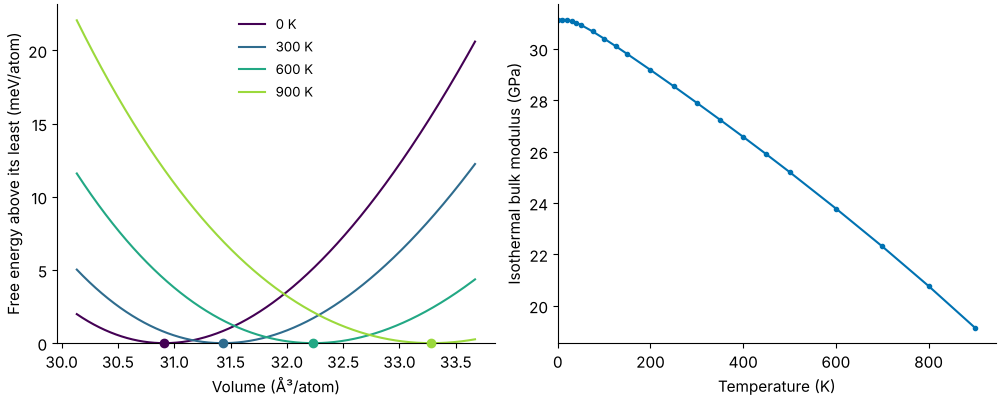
The fitted quasi-harmonic free energy of S1 against volume, each curve measured from its own lowest value, with a dot on each minimum that lies inside the range (left). The bulk modulus is the curvature at the minimum (right).

### Error bars

The first-order calculation was repeated with a supercell of 576 atoms, a mesh of 8×6×4 and strains of ±1.0%. Its lowest mode is 0.29 THz. At 300 K the two runs give the following.

| Run | α along a (10⁻⁶/K) | along b | along c | α volume | γ = αBV/Cv | Static B (GPa) | Cp (J/(K mol of atoms)) | Entropy (J/(K mol of atoms)) |
| --- | --- | --- | --- | --- | --- | --- | --- | --- |
| Main | 19.24 | 23.20 | 24.63 | 67.07 | 1.61 | 31.43 | 25.16 | 42.58 |
| Repeated | 14.51 | 18.50 | 31.14 | 64.15 | 1.54 | 31.51 | 25.13 | 42.59 |

The fit over volume was repeated without an outer volume.

| Fit | B (GPa) | α volume (10⁻⁶/K) |
| --- | --- | --- |
| All volumes | 27.90 | 75.48 |
| Without the smallest | 27.76 | 75.05 |
| Without the largest | 27.59 | 76.50 |

The potential was tested against r²SCAN+rVV10 in a cell of 36 atoms of S1, at rest and with every atom moved at random by about 0.06 Å along each axis, one way and then the opposite way. The part of the forces that changes sign is harmonic, and the part that keeps its sign is anharmonic.

| Part | DFT's rms force (eV/Å) | The potential's over DFT's, by least squares | Rms miss |
| --- | --- | --- | --- |
| Harmonic | 0.2635 | 0.99 | 3% |
| Anharmonic | 0.0315 | 0.99 | 7% |

Scaling each set of constants to match DFT gives a further row. The expansion goes as the cubic constants over the square of the harmonic ones, γ as their plain ratio, B as the harmonic ones, and the entropy as −1.5R times their logarithm.

| Value | Source | Arithmetic | Change |
| --- | --- | --- | --- |
| Volume expansion, first order (10⁻⁶/K) | supercell, mesh and strain | 64.15 − 67.07 | −2.92 |
| Volume expansion, first order (10⁻⁶/K) | the two theories | 75.48 − 67.07 | 8.41 |
| Volume expansion, first order (10⁻⁶/K) | the potential against DFT | 67.07 × (0.99²/0.99 − 1) | −0.67 |
| Volume expansion, quasi-harmonic over volume (10⁻⁶/K) | the two theories | 67.07 − 75.48 | −8.41 |
| Volume expansion, quasi-harmonic over volume (10⁻⁶/K) | the fit's range | 76.50 − 75.48 | 1.02 |
| Volume expansion, quasi-harmonic over volume (10⁻⁶/K) | the potential against DFT | 75.48 × (0.99²/0.99 − 1) | −0.75 |
| Grüneisen parameter, αBV/Cv | supercell, mesh and strain | 1.54 − 1.61 | −0.07 |
| Grüneisen parameter, αBV/Cv | the two theories | 8.41 × 0.0240, which is BV/Cv in 10⁶ K | 0.20 |
| Grüneisen parameter, αBV/Cv | the potential against DFT | 1.61 × (0.99/0.99 − 1) | 0.00 |
| Cp (J/(K mol of atoms)) | supercell, mesh and strain | 25.13 − 25.16 | −0.03 |
| Cp (J/(K mol of atoms)) | the expansion's bar | 2 × 8.93/67.07 × 0.90, which is Cp − Cv | 0.24 |
| Vibrational entropy (J/(K mol of atoms)) | supercell, mesh and strain | 42.59 − 42.58 | 0.01 |
| Vibrational entropy (J/(K mol of atoms)) | the potential against DFT | 1.5R × ln 0.99 | −0.13 |
| Static bulk modulus (GPa) | supercell, mesh and strain | 31.51 − 31.43 | 0.08 |
| Static bulk modulus (GPa) | the potential against DFT | 31.43 × (1/0.99 − 1) | 0.32 |
| Bulk modulus, quasi-harmonic over volume (GPa) | the fit's range | 27.59 − 27.90 | −0.31 |
| Bulk modulus, quasi-harmonic over volume (GPa) | the potential against DFT | 27.90 × (1/0.99 − 1) | 0.28 |

A value's bar is the root of the sum of the squares of its changes, and at least one in the last place that is printed.

## The polymorph's values

| At 300 K | Value | Error bar | The bar covers |
| --- | --- | --- | --- |
| Volume expansion, first order (10⁻⁶/K) | 67.1 | ±8.9 | supercell, mesh and strain; the two theories; the potential against DFT |
| Volume expansion, quasi-harmonic over volume (10⁻⁶/K) | 75.5 | ±8.5 | the two theories; the fit's range; the potential against DFT |
| Grüneisen parameter, αBV/Cv | 1.61 | ±0.21 | supercell, mesh and strain; the two theories; the potential against DFT |
| Cp (J/(K mol of atoms)) | 25.16 | ±0.24 | supercell, mesh and strain; the expansion's bar |
| Vibrational entropy (J/(K mol of atoms)) | 42.58 | ±0.13 | supercell, mesh and strain; the potential against DFT |
| Static bulk modulus (GPa) | 31.4 | ±0.3 | supercell, mesh and strain; the potential against DFT |
| Bulk modulus, quasi-harmonic over volume (GPa) | 27.9 | ±0.4 | the fit's range; the potential against DFT |
| Cp (J/(g K)) | 0.346 | ±0.003 | supercell, mesh and strain; the expansion's bar |
| Debye temperature of the hot limit, from the mean square frequency (K) | 224 | not calculated | nothing |

The linear expansion of S1 at 300 K, to first order and in 10⁻⁶/K, is:

| Run | Along a | Along b | Along c | Least principal value | Middle | Greatest |
| --- | --- | --- | --- | --- | --- | --- |
| Main | 19.2 | 23.2 | 24.6 | 19.2 | 23.2 | 24.6 |
| Repeated with other settings | 14.5 | 18.5 | 31.1 | 14.5 | 18.5 | 31.1 |

As a test, six supercells were drawn from the harmonic phonons' own distribution of displacements, with zero-point motion. This is the rms force that the harmonic constants miss in them, as a share of the whole, at the first of 100, 300 and 600 K where it passes 40%. The test's supercell is smaller than the phonons', and has harmonic constants of its own. A large share need not shift an element's mean frequency much.

| T (K) | All atoms of S1 | Cl | Ge | Sr |
| --- | --- | --- | --- | --- |
| 600 | 41% | 50% | 37% | 39% |

No bar covers anharmonicity beyond the quasi-harmonic level or the functional's error. The test against DFT enters only as overall ratios of the forces in a fixed cell, and strains nothing, so the potential's error can be far over these bars, most of all in the bulk modulus. The two runs' linear values differ by over half of their range, so the anisotropy isn't resolved. In S1 41% of the rms force at 600 K isn't harmonic, so its values at that temperature and above are rough. No separate long-range electric term is added to the phonons, so the splitting of longitudinal from transverse optical modes is missing at Γ and rough near it. Values above room temperature assume that the phase survives.
